# The orderings of CsAl3HgH12 on framework F1

The nominal charges in CsAl3HgH12 are Cs +1, Al +3, Hg +2 and H -1. This lists ways in which its elements can be arranged on one framework, each relaxed, atoms and cell together. These energies come from a learned interatomic potential, not from DFT, and are for static structures at zero pressure.

Framework F1 was taken from state S1. In its cell of 34 atoms, Cs and Hg share sites, which gives 6 arrangements. With the shared sites taken as alike it has space group P1, and 1 symmetry operations map the cell on itself. Symmetry leaves 6 distinct ones, and all were relaxed.

The mean cell, in Å and degrees: a 5.798, b 7.810, c 9.381, α 82.0, β 89.8, γ 90.0
Its other atoms, in fractional coordinates:
Al 0.499 0.191 0.200
Al 0.000 0.943 0.972
Al 0.000 0.318 0.089
Al 0.998 0.692 0.196
Al 0.500 0.441 0.973
Al 0.499 0.818 0.083
H 0.500 0.418 0.162
H 0.288 0.692 0.717
H 0.498 0.180 0.376
H 0.001 0.973 0.795
H 0.200 0.200 0.192
H 0.798 0.200 0.192
H 0.998 0.470 0.204
H 0.299 0.935 0.981
H 0.701 0.936 0.982
H 0.001 0.164 0.974
H 0.500 0.215 0.012
H 0.212 0.760 0.717
H 0.999 0.917 0.161
H 0.760 0.720 0.681
H 0.297 0.699 0.187
H 0.501 0.446 0.797
H 0.997 0.675 0.373
H 0.700 0.700 0.187
H 0.498 0.968 0.204
H 0.800 0.433 0.982
H 0.201 0.434 0.982
H 0.502 0.663 0.967
H 0.999 0.718 0.007
H 0.737 0.737 0.715
The shared sites:
1 0.000 0.372 0.690
2 0.003 0.019 0.454
3 0.501 0.092 0.701
4 0.496 0.543 0.448

Each line gives the elements on the shared sites in that order, the space group before relaxing if it isn't P1, the number of arrangements that symmetry makes the same as this one, the relaxed volume in Å³/atom, and the energy in meV per atom above the lowest state of CsAl3HgH12 that the search found. 

Cs Hg Hg Cs, ×1, 12.62, +10.7
Cs Cs Hg Hg, ×1, 12.37, +4.0
Cs Hg Cs Hg, ×1, 12.20, +11.0
Hg Cs Hg Cs, ×1, 12.26, 0.0
Hg Hg Cs Cs, ×1, 12.31, +2.0
Hg Cs Cs Hg, ×1, 12.48, +4.1

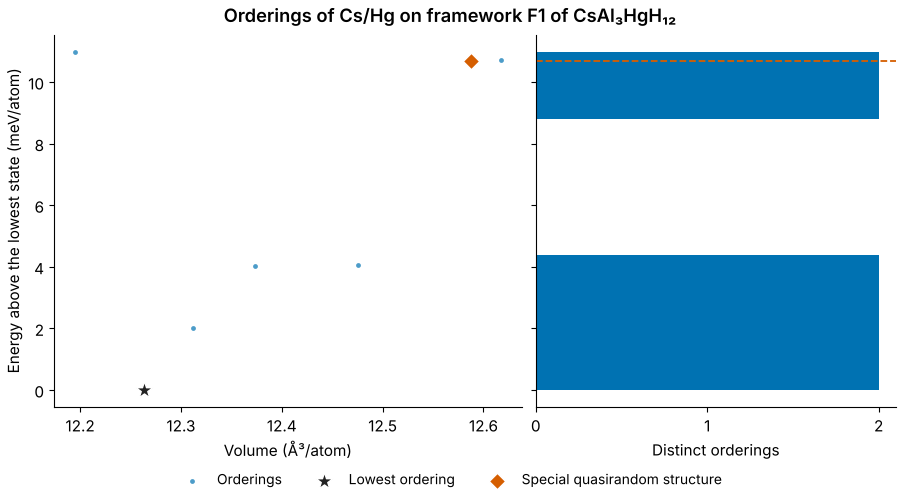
The 6 distinct orderings of Cs/Hg in the 34-atom cell of framework F1 lie from 0.0 to +11.0 meV/atom once relaxed. The special quasirandom structure lies at +10.7. The mean over all arrangements is +5.3.
